# X-ray absorption at the K edges: Y2Ta2Po, polymorph S1

Y2Ta2Po is treated as an alloy, with no charges.

At a K edge an X-ray lifts a 1s electron into the empty states that have p character at the same atom. The edge's place follows the atom's charge, and its shape the neighbours' arrangement, so it is a fingerprint of the site that needs no long-range order. An electron-loss spectrum at small angles has the same shape.

The hole pulls those states down, so it is put in. For each absorbing site a supercell is converged in r²SCAN at a cutoff of 450 eV, with the atoms held and one electron taken from that atom's 1s shell. With that density held, many more bands are found on a mesh at least as fine, and VASP sums the dipole transitions into the imaginary permittivity ε₂. It prints that multiplied by the factor CH_AMPLIFICATION, and the cross-section is σ = ωε₂V/c, with V the supercell's volume.

A transition's energy is the cost of making the hole, plus the empty level's own energy, which in a metal is counted from the Fermi level. That holds a constant of the absorber's PAW file, so only differences between crystals have meaning. The absorbing atom can have a fuller PAW file than the others, with its hole or without, so one supercell's energy and count of electrons can differ from one absorbing element to the next. The holes are made on sites that are picked to differ in the ground state's core levels and in neighbours, and each stands for the sites that are most like it in both. Quadrupole transitions, spin–orbit coupling, vibrations, multiplets and the hole's lifetime are left out.

Polymorph S1 has the space group Cmcm and 10 atoms in its cell. Taken as metals: Y2Ta2Po, Y8Po3, Ta, YPo.

For reference, Y8Po3, Ta and YPo are relaxed in the same way and put through the same calculation. They made up the lowest mixture of competing phases at 0 K in the learned potential of the structure search. DFT may favour another mixture, so a sample that split could hold other phases, with other spectra.

## Y2Ta2Po, polymorph S1

Within 0.02 Å its space group is Cmcm, and its cell of 10 atoms has these vectors in Å, which fix x, y and z: a₁ = (4.1913, 0.0000, 0.0000); a₂ = (0.0000, 0.0000, 6.0185); a₃ = (2.0957, -10.4572, 0.0000). Each atom's number in VASP's tables for this cell (a supercell has its own), its site and its fractional coordinates are:

```
  1 Y1    0.10763 0.75000 0.78475
  2 Y1    0.89237 0.25000 0.21525
  3 Y2    0.65778 0.25000 0.68444
  4 Y2    0.34222 0.75000 0.31556
  5 Ta1   0.50000 0.50000 0.00000
  6 Ta1   0.50000 0.00000 0.00000
  7 Ta2   0.95848 0.75000 0.08303
  8 Ta2   0.04152 0.25000 0.91697
  9 Po1   0.28070 0.25000 0.43859
 10 Po1   0.71929 0.75000 0.56141
```

| Site | Atoms in the cell | Neighbours (within 1.2 times either atom's nearest, as they are or scaled by covalent radii, with no atom but hydrogen between; a cation among anions lists only those) |
| --- | --- | --- |
| Y1 | 2 | 7 Ta at 3.12–3.42 Å; 2 Po at 3.14 Å; 4 Y at 3.81 Å |
| Y2 | 2 | 2 Ta at 3.21 Å; 4 Po at 3.27–3.32 Å; 2 Ta at 3.63 Å; 4 Y at 3.81 Å |
| Ta1 | 2 | 6 Ta at 2.72–3.01 Å; 6 Y at 3.42–3.63 Å |
| Ta2 | 2 | 4 Ta at 2.72 Å; 5 Y at 3.12–3.31 Å |
| Po1 | 2 | 6 Y at 3.14–3.32 Å |

Its holes are made in a supercell of 40 atoms, in which a hole's images lie at least 10.3 Å away. It has no gap, so the electron stays in the cell, at the Fermi level.

A hole in Y1's 1s shell, on a 4×4×3 mesh. The settings with the hole are below, and then the last cycles without it and with it.

```
ENCUT = 450
LREAL = Auto
NBANDS = 218
ISMEAR = 0
SIGMA = 0.1
METAGGA = R2SCAN
ICORELEVEL = 2
CLNT = 1
CLN = 1
CLL = 0
CLZ = 1
NELECT = 401.0

       N       E                     dE             d eps       ncg     rms          rms(c)
DAV:  10    -0.159111714895E+04    0.37843E-04   -0.72040E-04  8110   0.840E-02    0.542E-02
DAV:  11    -0.159111714751E+04    0.14353E-05   -0.17571E-04  6630   0.407E-02
   1 F= -.15911171E+04 E0= -.15910298E+04  d E =-.174790E+00
the core state eigenenergies are
   1-  1s -16943.0016  2s  -2331.9746  2p  -2080.1049  3s   -372.5970  3p   -289.6030
       3d   -152.5796

       N       E                     dE             d eps       ncg     rms          rms(c)
DAV:  11    -0.134647967312E+04    0.16939E-03   -0.62513E-04  8500   0.533E-02    0.211E-01
DAV:  12    -0.134647964888E+04    0.24241E-04   -0.19275E-04  6970   0.336E-02
   1 F= -.13464796E+04 E0= -.13463925E+04  d E =-.174368E+00
```

The transitions use 840 bands on a 4×4×4 mesh, and are amplified 1e+07 times. These are VASP's rows round the strongest, with the energy in eV on its own scale and ε₂ along xx, yy and zz, cut of the off-diagonal columns, which aren't used:

```
  16879.641419980013      0.160420318667      0.252949129261      0.214490496714
  16879.666328404579      0.133668792182      0.224140846187      0.240167807728
  16879.691236829141      0.128707543590      0.181173095881      0.243257292882
  16879.716145253708      0.141093507680      0.167728606817      0.240977309086
  16879.741053678274      0.157543681256      0.199944328262      0.257298188323
  16879.765962102840      0.164740568697      0.244451317338      0.291804488837
  16879.790870527406      0.153162333752      0.263823113792      0.321584424569
  16879.815778951972      0.130624857690      0.265801954132      0.321064522258
  16879.840687376538      0.114699424958      0.273535385241      0.297666389281
  16879.865595801104      0.109641178240      0.278302058412      0.271133176506
  16879.890504225670      0.106185677668      0.267026907360      0.245638840833
  16879.915412650233      0.100387850090      0.245486961508      0.231059266578
  16879.940321074799      0.095964923653      0.217274390786      0.239952194197
```

In the strongest row the mean of xx, yy and zz is 0.246, so before any further broadening σ = 16879.8 eV × (0.246/1e+07) × 1055 Å³/(ħc = 1973.3 eV Å) = 0.0222 Mb, as 1 Å² is 100 Mb. The table's scale differs from the bands' by a constant, and on theirs that row is at 16.51 eV.

With the PAW file's arbitrary constant, the hole changes the energy by (-1346.392) − (-1591.030) = 244.637 eV, and the lowest empty level is at 4.843 eV, with the Fermi level at 4.836. So on the scale with that constant, which isn't the photon's energy, the transitions begin at 244.644 eV. This site stands for Y1.

A hole in Y2's 1s shell, on a 4×4×3 mesh. The settings with the hole are below, and then the last cycles without it and with it.

```
ENCUT = 450
LREAL = Auto
NBANDS = 218
ISMEAR = 0
SIGMA = 0.1
METAGGA = R2SCAN
ICORELEVEL = 2
CLNT = 1
CLN = 1
CLL = 0
CLZ = 1
NELECT = 401.0

       N       E                     dE             d eps       ncg     rms          rms(c)
DAV:  10    -0.159111716059E+04    0.28580E-04   -0.79257E-04  8010   0.884E-02    0.862E-02
DAV:  11    -0.159111714811E+04    0.12483E-04   -0.27443E-04  7100   0.525E-02
   1 F= -.15911171E+04 E0= -.15910297E+04  d E =-.174801E+00
the core state eigenenergies are
   1-  1s -16943.5635  2s  -2332.5112  2p  -2080.6446  3s   -373.0970  3p   -290.1023
       3d   -153.0789

       N       E                     dE             d eps       ncg     rms          rms(c)
DAV:  13    -0.134608756348E+04    0.47863E-04   -0.16244E-04  6360   0.299E-02    0.133E-01
DAV:  14    -0.134608756981E+04   -0.63237E-05   -0.37907E-04  8440   0.320E-02
   1 F= -.13460876E+04 E0= -.13460029E+04  d E =-.169270E+00
```

The transitions use 840 bands on a 4×4×4 mesh, and are amplified 1e+07 times. These are VASP's rows round the strongest, with the energy in eV on its own scale and ε₂ along xx, yy and zz, cut of the off-diagonal columns, which aren't used:

```
  16877.386141527517      0.196750492187      0.126637030285      0.292389095524
  16877.411051578467      0.161287796635      0.110037977458      0.311582908601
  16877.435961629417      0.125805532670      0.097088646125      0.294912795466
  16877.460871680367      0.135358334991      0.096592574236      0.267399995685
  16877.485781731317      0.207172033951      0.107809545974      0.296158387920
  16877.510691782267      0.303384283904      0.117172621542      0.369010331458
  16877.535601833217      0.362623309795      0.121954006823      0.407503810016
  16877.560511884167      0.359605469147      0.130180550937      0.369774764379
  16877.585421935117      0.322581968336      0.138414727088      0.306983565503
  16877.610331986067      0.280264361995      0.135867053138      0.280721043802
  16877.635242037017      0.225352238767      0.127531681199      0.267537463804
  16877.660152087967      0.156421081485      0.128693451228      0.226998420304
  16877.685062138917      0.100913164710      0.142260793309      0.184593138961
```

In the strongest row the mean of xx, yy and zz is 0.297, so before any further broadening σ = 16877.5 eV × (0.297/1e+07) × 1055 Å³/(ħc = 1973.3 eV Å) = 0.0268 Mb, as 1 Å² is 100 Mb. The table's scale differs from the bands' by a constant, and on theirs that row is at 14.26 eV.

With the PAW file's arbitrary constant, the hole changes the energy by (-1346.003) − (-1591.030) = 245.027 eV, and the lowest empty level is at 4.838 eV, with the Fermi level at 4.839. So on the scale with that constant, which isn't the photon's energy, the transitions begin at 245.027 eV. This site stands for Y2.

## Y8Po3, a competing phase

Within 0.02 Å its space group is Cm, and its cell of 44 atoms has these vectors in Å, which fix x, y and z: a₁ = (0.0000, -4.1426, 0.0000); a₂ = (-15.8658, 2.0713, 0.0000); a₃ = (-2.5411, 2.0713, -20.8816). Each atom's number in VASP's tables for this cell (a supercell has its own), its site and its fractional coordinates are:

```
  1 Y1    0.48710 0.40960 0.56459
  2 Y2    0.51138 0.58812 0.43464
  3 Y3    0.66610 0.48757 0.84464
  4 Y4    0.33335 0.51276 0.15395
  5 Y5    0.78864 0.71308 0.86421
  6 Y6    0.21276 0.28987 0.13565
  7 Y7    0.13086 0.32633 0.93539
  8 Y8    0.86863 0.67300 0.06427
  9 Y9    0.80537 0.36023 0.25050
 10 Y10   0.19675 0.64308 0.75042
 11 Y11   0.93670 0.92660 0.94681
 12 Y12   0.06330 0.07307 0.05354
 13 Y13   0.90901 0.22841 0.58962
 14 Y14   0.09069 0.77006 0.41132
 15 Y15   0.82949 0.00219 0.65680
 16 Y16   0.17067 0.99781 0.34354
 17 Y17   0.77802 0.15862 0.39741
 18 Y18   0.22359 0.84221 0.60497
 19 Y19   0.92224 0.41625 0.42823
 20 Y20   0.07592 0.58090 0.57094
 21 Y21   0.26096 0.56519 0.95673
 22 Y22   0.73861 0.43670 0.04051
 23 Y23   0.95989 0.63546 0.28432
 24 Y24   0.03920 0.36295 0.71545
 25 Y25   0.70084 0.93182 0.46986
 26 Y26   0.29868 0.06720 0.53016
 27 Y27   0.35226 0.89532 0.80921
 28 Y28   0.64895 0.10924 0.18866
 29 Y29   0.50736 0.10434 0.91037
 30 Y30   0.49236 0.89475 0.08998
 31 Y31   0.43862 0.16147 0.71576
 32 Y32   0.56081 0.83740 0.28421
 33 Po1   0.63252 0.73225 0.53279
 34 Po2   0.36807 0.26624 0.46990
 35 Po3   0.36906 0.77420 0.96391
 36 Po4   0.63024 0.22377 0.03670
 37 Po5   0.92766 0.04801 0.80732
 38 Po6   0.07300 0.95299 0.19301
 39 Po7   0.55543 0.28552 0.82534
 40 Po8   0.44362 0.71298 0.17427
 41 Po9   0.60358 0.52086 0.68630
 42 Po10  0.39607 0.47736 0.31478
 43 Po11  0.76026 0.80102 0.71951
 44 Po12  0.24036 0.20125 0.27947
```

| Site | Atoms in the cell | Neighbours (within 1.2 times either atom's nearest, as they are or scaled by covalent radii, with no atom but hydrogen between; a cation among anions lists only those) |
| --- | --- | --- |
| Y1 | 1 | 2 Po at 3.20–3.28 Å; 9 Y at 3.43–3.79 Å |
| Y2 | 1 | 2 Po at 3.24–3.26 Å; 9 Y at 3.44–3.78 Å |
| Y3 | 1 | 2 Po at 3.28–3.31 Å; 7 Y at 3.47–3.65 Å; 5 Y at 4.10–4.14 Å |
| Y4 | 1 | 2 Po at 3.26–3.36 Å; 7 Y at 3.48–3.63 Å; 5 Y at 4.11–4.14 Å |
| Y5 | 1 | 3 Po at 3.18–3.19 Å; 9 Y at 3.45–4.18 Å |
| Y6 | 1 | 3 Po at 3.18–3.20 Å; 7 Y at 3.47–3.60 Å; 4 Y at 4.03–4.18 Å |
| Y7 | 1 | 4 Po at 3.23–3.26 Å; 10 Y at 3.63–4.18 Å |
| Y8 | 1 | 4 Po at 3.23–3.24 Å; 10 Y at 3.63–4.18 Å |
| Y9 | 1 | 4 Po at 3.19–3.26 Å; 8 Y at 3.47–4.17 Å |
| Y10 | 1 | 4 Po at 3.24–3.26 Å; 4 Y at 3.45–3.62 Å; 3 Y at 4.02–4.33 Å |
| Y11 | 1 | 3 Po at 3.17–3.31 Å; 8 Y at 3.42–3.99 Å |
| Y12 | 1 | 3 Po at 3.15–3.30 Å; 7 Y at 3.42–3.64 Å; 1 Y at 4.03 Å |
| Y13 | 1 | 2 Po at 3.26 Å; 8 Y at 3.43–3.70 Å |
| Y14 | 1 | 2 Po at 3.29 Å; 8 Y at 3.45–3.72 Å |
| Y15 | 1 | 2 Po at 3.30–3.33 Å; 9 Y at 3.43–4.02 Å |
| Y16 | 1 | 2 Po at 3.33–3.34 Å; 7 Y at 3.43–3.72 Å; 2 Y at 4.08 Å |
| Y17 | 1 | 4 Po at 3.19–3.24 Å; 5 Y at 3.58–3.73 Å; 4 Y at 4.14–4.22 Å |
| Y18 | 1 | 4 Po at 3.18–3.21 Å; 5 Y at 3.55–3.72 Å; 3 Y at 4.12–4.14 Å |
| Y19 | 1 | 4 Po at 3.20–3.22 Å; 4 Y at 3.44–3.53 Å; 3 Y at 3.95–4.33 Å |
| Y20 | 1 | 4 Po at 3.20–3.24 Å; 4 Y at 3.43–3.53 Å; 1 Y at 4.02 Å |
| Y21 | 1 | 10 Y at 3.27–4.13 Å; 1 Po at 3.34 Å |
| Y22 | 1 | 10 Y at 3.27–4.10 Å; 1 Po at 3.39 Å |
| Y23 | 1 | 4 Po at 3.24–3.26 Å; 10 Y at 3.62–4.33 Å |
| Y24 | 1 | 4 Po at 3.23–3.25 Å; 9 Y at 3.60–4.14 Å |
| Y25 | 1 | 1 Po at 3.28 Å; 9 Y at 3.34–3.73 Å |
| Y26 | 1 | 1 Po at 3.26 Å; 9 Y at 3.34–3.72 Å |
| Y27 | 1 | 5 Po at 3.18–3.57 Å; 4 Y at 3.63–3.64 Å; 6 Y at 4.02–4.33 Å |
| Y28 | 1 | 5 Po at 3.22–3.48 Å; 4 Y at 3.60–3.62 Å; 5 Y at 4.08–4.19 Å |
| Y29 | 1 | 4 Po at 3.20–3.45 Å; 4 Y at 3.51–3.64 Å; 6 Y at 4.08–4.17 Å |
| Y30 | 1 | 4 Po at 3.20–3.45 Å; 4 Y at 3.52–3.64 Å; 6 Y at 4.08–4.19 Å |
| Y31 | 1 | 3 Po at 3.21–3.23 Å; 7 Y at 3.43–4.08 Å |
| Y32 | 1 | 3 Po at 3.22–3.24 Å; 7 Y at 3.45–4.08 Å |
| Po1 | 1 | 8 Y at 3.20–3.29 Å |
| Po2 | 1 | 8 Y at 3.19–3.26 Å |
| Po3 | 1 | 9 Y at 3.17–3.57 Å |
| Po4 | 1 | 9 Y at 3.15–3.48 Å |
| Po5 | 1 | 8 Y at 3.18–3.33 Å |
| Po6 | 1 | 8 Y at 3.21–3.33 Å |
| Po7 | 1 | 7 Y at 3.20–3.28 Å |
| Po8 | 1 | 7 Y at 3.20–3.26 Å |
| Po9 | 1 | 8 Y at 3.24–3.31 Å |
| Po10 | 1 | 8 Y at 3.19–3.36 Å |
| Po11 | 1 | 8 Y at 3.18–3.30 Å |
| Po12 | 1 | 8 Y at 3.18–3.34 Å |

Its holes are made in a supercell of 88 atoms, in which a hole's images lie at least 8.3 Å away. It has no gap, so the electron stays in the cell, at the Fermi level.

A hole in Y4's 1s shell, on a 4×2×2 mesh. The settings with the hole are below, and then the last cycles without it and with it.

```
ENCUT = 450
LREAL = Auto
NBANDS = 464
ISMEAR = 0
SIGMA = 0.1
METAGGA = R2SCAN
ICORELEVEL = 2
CLNT = 1
CLN = 1
CLL = 0
CLZ = 1
NELECT = 849.0

       N       E                     dE             d eps       ncg     rms          rms(c)
DAV:  25    -0.278453663516E+04    0.11912E-03   -0.22908E-04  8565   0.196E-02    0.320E-01
DAV:  26    -0.278453656108E+04    0.74085E-04   -0.25861E-04  9000   0.198E-02
   1 F= -.27845366E+04 E0= -.27843448E+04  d E =-.383606E+00
the core state eigenenergies are
   1-  1s -16943.5348  2s  -2332.4888  2p  -2080.6212  3s   -373.0914  3p   -290.0970
       3d   -153.0733

       N       E                     dE             d eps       ncg     rms          rms(c)
DAV:  15    -0.253970093461E+04   -0.16319E-03   -0.86726E-04 12480   0.314E-02    0.213E-01
DAV:  16    -0.253970095012E+04   -0.15519E-04   -0.94183E-05  7770   0.152E-02
   1 F= -.25397010E+04 E0= -.25395132E+04  d E =-.375437E+00
```

The transitions use 1980 bands on a 5×3×2 mesh, and are amplified 1e+07 times. These are VASP's rows round the strongest, with the energy in eV on its own scale and ε₂ along xx, yy and zz, cut of the off-diagonal columns, which aren't used:

```
  16878.461251602563      0.077863683291      0.068837503372      0.059806928279
  16878.486131479709      0.079007895437      0.076771916920      0.060121358997
  16878.511011356852      0.075856324093      0.082998157159      0.060583578921
  16878.535891233998      0.072693967069      0.086838353787      0.062194360569
  16878.560771111144      0.073295778100      0.086401760715      0.065826068566
  16878.585650988291      0.077917100611      0.082748703492      0.069499356314
  16878.610530865433      0.081868878929      0.078656327443      0.069836477217
  16878.635410742580      0.078243219598      0.075117951816      0.066076572952
  16878.660290619726      0.067910724825      0.074904553817      0.060639176244
  16878.685170496869      0.059404445016      0.080262094723      0.055509890580
  16878.710050374015      0.055545238402      0.086517343193      0.049569045775
  16878.734930251161      0.052396056533      0.087032539837      0.041699810082
  16878.759810128307      0.049065332163      0.081111354336      0.034992806846
```

In the strongest row the mean of xx, yy and zz is 0.0768, so before any further broadening σ = 16878.6 eV × (0.0768/1e+07) × 2745 Å³/(ħc = 1973.3 eV Å) = 0.018 Mb, as 1 Å² is 100 Mb. The table's scale differs from the bands' by a constant, and on theirs that row is at 15.33 eV.

With the PAW file's arbitrary constant, the hole changes the energy by (-2539.513) − (-2784.345) = 244.832 eV, and the lowest empty level is at 4.843 eV, with the Fermi level at 4.845. So on the scale with that constant, which isn't the photon's energy, the transitions begin at 244.829 eV. This site stands for Y1, Y2, Y3, Y4, Y6, Y15, Y21, Y22, Y25, Y26.

A hole in Y31's 1s shell, on a 4×2×2 mesh. The settings with the hole are below, and then the last cycles without it and with it.

```
ENCUT = 450
LREAL = Auto
NBANDS = 464
ISMEAR = 0
SIGMA = 0.1
METAGGA = R2SCAN
ICORELEVEL = 2
CLNT = 1
CLN = 1
CLL = 0
CLZ = 1
NELECT = 849.0

       N       E                     dE             d eps       ncg     rms          rms(c)
DAV:  25    -0.278453663516E+04    0.11913E-03   -0.22908E-04  8565   0.196E-02    0.320E-01
DAV:  26    -0.278453656108E+04    0.74083E-04   -0.25861E-04  9000   0.198E-02
   1 F= -.27845366E+04 E0= -.27843448E+04  d E =-.383606E+00
the core state eigenenergies are
   1-  1s -16943.6007  2s  -2332.5425  2p  -2080.6757  3s   -373.1427  3p   -290.1481
       3d   -153.1236

       N       E                     dE             d eps       ncg     rms          rms(c)
DAV:  15    -0.253967731840E+04   -0.13822E-03   -0.15165E-03 14460   0.370E-02    0.240E-01
DAV:  16    -0.253967733714E+04   -0.18740E-04   -0.87282E-05  7725   0.112E-02
   1 F= -.25396773E+04 E0= -.25394829E+04  d E =-.388814E+00
```

The transitions use 1980 bands on a 5×3×2 mesh, and are amplified 1e+07 times. These are VASP's rows round the strongest, with the energy in eV on its own scale and ε₂ along xx, yy and zz, cut of the off-diagonal columns, which aren't used:

```
  16875.822368219116      0.052025038206      0.045019832266      0.049164854285
  16875.847248436959      0.060966002788      0.050528703244      0.053844923144
  16875.872128654803      0.068054844213      0.060381342350      0.060674852142
  16875.897008872642      0.073798447859      0.072326110634      0.069027165432
  16875.921889090485      0.079585958071      0.078824799455      0.076170963003
  16875.946769308328      0.086238997700      0.076916315894      0.081604812138
  16875.971649526171      0.091640486030      0.072003381921      0.084319745346
  16875.996529744014      0.090557816891      0.068103507393      0.083460200519
  16876.021409961853      0.080214629400      0.062633113029      0.081149790288
  16876.046290179696      0.064338969208      0.055080833293      0.079020966496
  16876.071170397539      0.050263282455      0.051324006491      0.077414985885
  16876.096050615382      0.042216864034      0.055060255495      0.075879912132
  16876.120930833222      0.040539393150      0.062380236305      0.072352342183
```

In the strongest row the mean of xx, yy and zz is 0.0827, so before any further broadening σ = 16876.0 eV × (0.0827/1e+07) × 2745 Å³/(ħc = 1973.3 eV Å) = 0.0194 Mb, as 1 Å² is 100 Mb. The table's scale differs from the bands' by a constant, and on theirs that row is at 12.69 eV.

With the PAW file's arbitrary constant, the hole changes the energy by (-2539.483) − (-2784.345) = 244.862 eV, and the lowest empty level is at 4.841 eV, with the Fermi level at 4.843. So on the scale with that constant, which isn't the photon's energy, the transitions begin at 244.859 eV. This site stands for Y5, Y7, Y8, Y9, Y10, Y11, Y12, Y13, Y14, Y16, Y17, Y18, Y19, Y20, Y23, Y24, Y27, Y28, Y29, Y30, Y31, Y32.

## Ta, a competing phase

Within 0.02 Å its space group is Im-3m, and its cell of 1 atom has these vectors in Å, which fix x, y and z: a₁ = (-1.6457, 1.6457, 1.6457); a₂ = (1.6457, -1.6457, 1.6457); a₃ = (1.6457, 1.6457, -1.6457). Each atom's number in VASP's tables for this cell (a supercell has its own), its site and its fractional coordinates are:

```
  1 Ta1   0.00000 0.00000 0.00000
```

| Site | Atoms in the cell | Neighbours (within 1.2 times either atom's nearest, as they are or scaled by covalent radii, with no atom but hydrogen between; a cation among anions lists only those) |
| --- | --- | --- |
| Ta1 | 1 | 8 Ta at 2.85 Å; 6 Ta at 3.29 Å |

Its holes are made in a supercell of 27 atoms, in which a hole's images lie at least 8.6 Å away. It has no gap, so the electron stays in the cell, at the Fermi level.

## YPo, a competing phase

Within 0.02 Å its space group is P-6m2, and its cell of 2 atoms has these vectors in Å, which fix x, y and z: a₁ = (4.1803, 0.0000, 0.0000); a₂ = (-2.0901, 3.6202, 0.0000); a₃ = (0.0000, 0.0000, 4.1611). Each atom's number in VASP's tables for this cell (a supercell has its own), its site and its fractional coordinates are:

```
  1 Y1    0.00000 0.00000 0.50000
  2 Po1   0.33333 0.66667 0.00000
```

| Site | Atoms in the cell | Neighbours (within 1.2 times either atom's nearest, as they are or scaled by covalent radii, with no atom but hydrogen between; a cation among anions lists only those) |
| --- | --- | --- |
| Y1 | 1 | 6 Po at 3.19 Å; 8 Y at 4.16–4.18 Å |
| Po1 | 1 | 6 Y at 3.19 Å |

Its holes are made in a supercell of 32 atoms, in which a hole's images lie at least 11.0 Å away. It has no gap, so the electron stays in the cell, at the Fermi level.

A hole in Y1's 1s shell, on a 4×4×4 mesh. The settings with the hole are below, and then the last cycles without it and with it.

```
ENCUT = 450
LREAL = Auto
NBANDS = 151
ISMEAR = 0
SIGMA = 0.1
METAGGA = R2SCAN
ICORELEVEL = 2
CLNT = 1
CLN = 1
CLL = 0
CLZ = 1
NELECT = 273.0

       N       E                     dE             d eps       ncg     rms          rms(c)
DAV:   7    -0.131255375203E+04   -0.18543E-04   -0.58733E-04  6381   0.548E-02    0.423E-02
DAV:   8    -0.131255376801E+04   -0.15981E-04   -0.55391E-05  3798   0.178E-02
   1 F= -.13125538E+04 E0= -.13124376E+04  d E =-.232260E+00
the core state eigenenergies are
   1-  1s -16943.1578  2s  -2332.0768  2p  -2080.2123  3s   -372.6555  3p   -289.6603
       3d   -152.6351

       N       E                     dE             d eps       ncg     rms          rms(c)
DAV:  18    -0.106727030643E+04    0.31146E-03   -0.23043E-04  4860   0.264E-02    0.310E-01
DAV:  19    -0.106727029222E+04    0.14206E-04   -0.32858E-05  3366   0.150E-02
   1 F= -.10672703E+04 E0= -.10671538E+04  d E =-.233074E+00
```

The transitions use 720 bands on a 4×4×5 mesh, and are amplified 1e+07 times. These are VASP's rows round the strongest, with the energy in eV on its own scale and ε₂ along xx, yy and zz, cut of the off-diagonal columns, which aren't used:

```
  16877.239265370401      0.150594424460      0.164625798752      0.255156479371
  16877.264157225291      0.177959741969      0.156189327502      0.257644335792
  16877.289049080176      0.218064191906      0.174448303469      0.302763834296
  16877.313940935066      0.248296209640      0.223042018305      0.367669351039
  16877.338832789956      0.267081303455      0.285613469802      0.403949184690
  16877.363724644842      0.281682216301      0.345518069050      0.397367556330
  16877.388616499731      0.285899783715      0.386706702334      0.359488181989
  16877.413508354621      0.271469751835      0.380606892864      0.303168483217
  16877.438400209507      0.249777001694      0.326294795423      0.267939775489
  16877.463292064396      0.243100508307      0.265359898038      0.300742902843
  16877.488183919282      0.242350047989      0.222862351672      0.381473131008
  16877.513075774172      0.222416634187      0.191360931274      0.437870863504
  16877.537967629061      0.192898992783      0.166459967538      0.438833250656
```

In the strongest row the mean of xx, yy and zz is 0.344, so before any further broadening σ = 16877.4 eV × (0.344/1e+07) × 1008 Å³/(ħc = 1973.3 eV Å) = 0.0296 Mb, as 1 Å² is 100 Mb. The table's scale differs from the bands' by a constant, and on theirs that row is at 14.11 eV.

With the PAW file's arbitrary constant, the hole changes the energy by (-1067.154) − (-1312.438) = 245.284 eV, and the lowest empty level is at 5.835 eV, with the Fermi level at 5.834. So on the scale with that constant, which isn't the photon's energy, the transitions begin at 245.284 eV. This site stands for Y1.

## The spectra

Each is the mean over directions and sites, broadened by a Gaussian of 0.7 eV and a Lorentzian of 0.4 eV. Energies are counted from where the reference's curve first reaches half its greatest height. Two crystals' maxima need not be the same features. So the reference's whole curve is moved, in steps of 0.01 eV up to 4 either way, and scaled, until it fits the other best by least squares, leaving out the last 4 eV. The misfit is the root mean square of what is left, as a share of the curve's own, and the shift is given only where that is under 15%. Transitions are kept up to 20 eV above the lowest empty level, or until bands run out, so an edge with weak low states ends soon after its main peak. A charged cell's images would raise a tightly bound final state by their energy and lower a free one by as much, so they aren't corrected for. The error bar is the largest of the difference between two crystals' image energies, the fit's own uncertainty, taken as half the range of shifts whose misfit is within a tenth of the best, and the spectra's step of 0.05 eV. Ta's edge in Y2Ta2Po wasn't calculated. Po's edge in Y2Ta2Po wasn't calculated.

### Y

The curves' zero, the half height of Y8Po3's, lies at 249.93 eV on the scale with the file's constant. The cross-sections are in Mb per atom.

| Energy (eV) | Y2Ta2Po (S1) | Y8Po3 | YPo |
| --- | --- | --- | --- |
| -8.30 | 0.0000358 | 0.0000386 | 0 |
| -8.05 | 0.0000428 | 0.0000463 | 0 |
| -7.80 | 0.0000514 | 0.0000553 | 0.0000214 |
| -7.55 | 0.0000618 | 0.0000661 | 0.0000264 |
| -7.30 | 0.0000756 | 0.0000793 | 0.0000325 |
| -7.05 | 0.0000934 | 0.0000958 | 0.0000397 |
| -6.80 | 0.000118 | 0.000118 | 0.000049 |
| -6.55 | 0.000154 | 0.000148 | 0.0000615 |
| -6.30 | 0.000215 | 0.000193 | 0.000078 |
| -6.05 | 0.000331 | 0.000272 | 0.000103 |
| -5.80 | 0.000584 | 0.000431 | 0.000145 |
| -5.55 | 0.00108 | 0.000763 | 0.000229 |
| -5.30 | 0.0018 | 0.00134 | 0.000415 |
| -5.05 | 0.00247 | 0.00204 | 0.00078 |
| -4.80 | 0.00274 | 0.00261 | 0.00125 |
| -4.55 | 0.00256 | 0.00295 | 0.00151 |
| -4.30 | 0.00229 | 0.00319 | 0.00135 |
| -4.05 | 0.00228 | 0.00345 | 0.00103 |
| -3.80 | 0.00267 | 0.00378 | 0.000857 |
| -3.55 | 0.00329 | 0.00422 | 0.000963 |
| -3.30 | 0.00386 | 0.00475 | 0.00132 |
| -3.05 | 0.00421 | 0.00524 | 0.00187 |
| -2.80 | 0.00433 | 0.00552 | 0.00257 |
| -2.55 | 0.00431 | 0.00552 | 0.00336 |
| -2.30 | 0.00427 | 0.00539 | 0.00403 |
| -2.05 | 0.00434 | 0.00527 | 0.00439 |
| -1.80 | 0.00455 | 0.00521 | 0.0045 |
| -1.55 | 0.00489 | 0.00519 | 0.00457 |
| -1.30 | 0.00525 | 0.00523 | 0.00475 |
| -1.05 | 0.00557 | 0.00537 | 0.00512 |
| -0.80 | 0.0058 | 0.00564 | 0.00565 |
| -0.55 | 0.00584 | 0.00602 | 0.00629 |
| -0.30 | 0.00562 | 0.00639 | 0.0071 |
| -0.05 | 0.00533 | 0.00659 | 0.00798 |
| +0.20 | 0.00519 | 0.00663 | 0.00859 |
| +0.45 | 0.00521 | 0.00665 | 0.00879 |
| +0.70 | 0.00527 | 0.00672 | 0.00909 |
| +0.95 | 0.00532 | 0.00683 | 0.0101 |
| +1.20 | 0.0055 | 0.00714 | 0.012 |
| +1.45 | 0.00595 | 0.00776 | 0.0139 |
| +1.70 | 0.0067 | 0.00865 | 0.0146 |
| +1.95 | 0.0076 | 0.00971 | 0.014 |
| +2.20 | 0.00837 | 0.0108 | 0.0129 |
| +2.45 | 0.00892 | 0.0119 | 0.0127 |
| +2.70 | 0.0094 | 0.0127 | 0.0138 |
| +2.95 | 0.00989 | 0.013 | 0.0156 |
| +3.20 | 0.0103 | 0.0129 | 0.0173 |
| +3.45 | 0.0108 | 0.0125 | 0.0182 |
| +3.70 | 0.0114 | 0.0121 | 0.018 |
| +3.95 | 0.0122 | 0.012 | 0.0169 |
| +4.20 | 0.013 | 0.0123 | 0.0157 |
| +4.45 | 0.0134 | 0.0128 | 0.0149 |
| +4.70 | 0.0133 | 0.0132 | 0.0143 |
| +4.95 | 0.0133 | 0.0131 | 0.0129 |
| +5.20 | 0.014 | 0.0126 | 0.0107 |
| +5.45 | 0.0151 | 0.0119 | 0.00831 |
| +5.70 | 0.016 | 0.0113 | 0.00649 |
| +5.95 | 0.0162 | 0.0109 | 0.00569 |
| +6.20 | 0.0159 | 0.0108 | 0.00599 |
| +6.45 | 0.0151 | 0.0107 | 0.007 |
| +6.70 | 0.0141 | 0.0104 | 0.00807 |
| +6.95 | 0.0131 | 0.01 | 0.00869 |
| +7.20 | 0.0124 | 0.00962 | 0.00863 |
| +7.45 | 0.012 | 0.00936 | 0.00802 |
| +7.70 | 0.0118 | 0.00931 | 0.00731 |
| +7.95 | 0.0114 | 0.00943 | 0.00702 |
| +8.20 | 0.0108 | 0.0096 | 0.00744 |
| +8.45 | 0.00987 | 0.00974 | 0.00836 |
| +8.70 | 0.00887 | 0.00973 | 0.00937 |
| +8.95 | 0.00812 | 0.00958 | 0.0102 |
| +9.20 | 0.00772 | 0.00933 | 0.0108 |
| +9.45 | 0.00758 | 0.00904 | 0.0111 |
| +9.70 | 0.0076 | 0.00879 | 0.011 |
| +9.95 | 0.00773 | 0.00861 | 0.0108 |
| +10.20 | 0.00794 | 0.00851 | 0.0106 |
| +10.45 | 0.00817 | 0.00837 | 0.0104 |
| +10.70 | 0.0084 | 0.00815 | 0.0103 |
| +10.95 | 0.00862 | 0.00794 | 0.0101 |
| +11.20 | 0.00878 | 0.00783 | 0.00981 |
| +11.45 | 0.00881 | 0.00782 | 0.00961 |
| +11.70 | 0.00871 | 0.00782 | 0.00955 |
| +11.95 | 0.00854 | 0.00779 | 0.00939 |
| +12.20 | 0.00832 | 0.00774 | 0.009 |
| +12.45 | 0.0081 | 0.00769 | 0.00855 |
| +12.70 | 0.00796 | 0.00765 | 0.00819 |
| +12.95 | 0.0079 | 0.00762 | 0.00787 |
| +13.20 | 0.00783 | 0.00762 | 0.00753 |
| +13.45 | 0.00768 | 0.00764 | 0.00719 |
| +13.70 |  | 0.00766 | 0.0069 |
| +13.95 |  |  | 0.00664 |
| +14.20 |  |  | 0.00636 |

| Element | Phase | Fitted shift (eV) | The fit's uncertainty (eV) | Difference of image energies (eV) |
| --- | --- | --- | --- | --- |
| Y | Y2Ta2Po (S1) | +1.31 | 0.37 | none |

| Element | Phase | Reference | Up to five most prominent maxima, in eV (height in Mb) | Misfit to the reference (%) | Shift that aligns them (eV) |
| --- | --- | --- | --- | --- | --- |
| Y | Y2Ta2Po (S1) | Y8Po3 | -4.8 (0.00274), -0.7 (0.00585), +5.9 (0.0162), +11.3 (0.00881) | 13.7 | +1.31 ± 0.37 |
| Y | Y8Po3 | Y8Po3 | +3.0 (0.013), +4.8 (0.0132), +8.5 (0.00975) | the reference |  |
| Y | YPo | Y8Po3 | -4.5 (0.00151), +1.7 (0.0146), +3.5 (0.0183), +7.0 (0.00875), +9.5 (0.0111) | 27.5 | shapes differ |

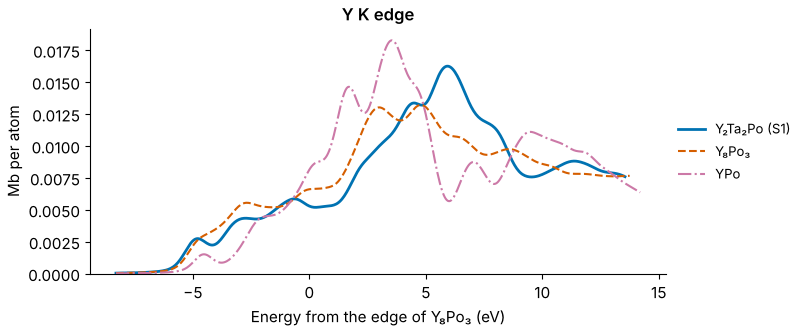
The K edges of a powder of Y2Ta2Po (S1) and of its competing phases, with a whole core hole, in r²SCAN. Lines are broadened by a Gaussian of 0.7 eV and a Lorentzian of 0.4 eV. The hole's lifetime isn't included, and would blur a heavy element's edge much more.

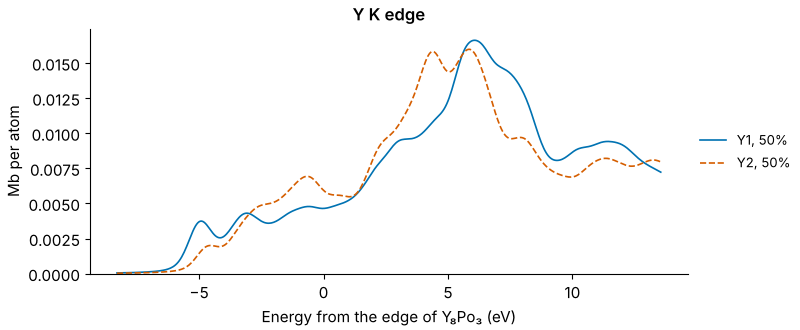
The K edges of single sites of Y2Ta2Po (S1), each with the share of the element's atoms that it stands for.

The transitions of Y were kept only up to 20 eV above the lowest empty level. In other compounds a longer range often showed a further peak of a transition metal beyond such a curve's end, at times the highest, and could change its zero, misfit and shift. So those hold here only for the range that is drawn.

## Wall times

Each is the whole time from the start to the converged result. Like runs can differ several times over from one machine to another.

```
VASP, r²SCAN, ground state, a hole in Y1's 1s and its K edge, Y2Ta2Po (S1), 40 atoms, 450 eV, 4×4×3 k-points, then 840 bands on 4×4×4: 19.5 min on 60 virtual CPU cores (AMD EPYC)
VASP, r²SCAN, ground state, a hole in Y2's 1s and its K edge, Y2Ta2Po (S1), 40 atoms, 450 eV, 4×4×3 k-points, then 840 bands on 4×4×4: 20.0 min on 60 virtual CPU cores (AMD EPYC)
VASP, r²SCAN, ground state, a hole in Y4's 1s and its K edge, Y8Po3, 88 atoms, 450 eV, 4×2×2 k-points, then 1980 bands on 5×3×2: 238.0 min on 60 virtual CPU cores (AMD EPYC)
VASP, r²SCAN, ground state, a hole in Y31's 1s and its K edge, Y8Po3, 88 atoms, 450 eV, 4×2×2 k-points, then 1980 bands on 5×3×2: 119.7 min on 60 virtual CPU cores (Intel(R) Xeon(R) Processor)
VASP, r²SCAN, ground state, a hole in Y1's 1s and its K edge, YPo, 32 atoms, 450 eV, 4×4×4 k-points, then 720 bands on 4×4×5: 28.7 min on 60 virtual CPU cores (Intel(R) Xeon(R) Processor)
```
